# Photoelasticity: ZnSb12O19, polymorph S1

The nominal charges in ZnSb12O19 are Zn +2, Sb +3 and O -2.

The modes are from r²SCAN+rVV10, and the response to a field from r²SCAN, in our DFT code.

A strain changes the refractive indices. The photoelastic tensor p is the slope of the inverse of ε∞ against the strain.

The relaxed cell was strained in each of the six ways, in both senses, with the atoms held at their fractional places. The stress in GPa, positive in tension, and the forces in eV/Å are from r²SCAN+rVV10 on a mesh of 3×3×3 k-points. ε∞ is from r²SCAN on a mesh of 2×2×2. Shears are engineering strains, and tensors are listed as xx, yy, zz, yz, xz and xy. Our DFT code returned:

```
strain xx +1%
stress 2.2551 0.5139 0.8288 0.0466 -0.0306 0.0724
ε∞ 4.792292 4.700616 4.597124 -0.170963 0.096645 0.065458
O1 0.07939 -0.02796 -0.03874
O2 -0.01423 -0.05347 0.04069
O3 0.07168 -0.05063 -0.02871
O4 -0.00389 0.00327 0.00559
O5 0.09596 0.02056 0.08951
O6 -0.08373 0.00021 -0.01953
O7 -0.00332 -0.00166 0.01171
O8 0.15708 0.00982 0.07392
O9 0.05754 0.04258 0.02932
O10 0.00279 -0.00554 0.01248
O11 0.10046 -0.00134 0.03711
O12 -0.03313 -0.00606 0.01824
O13 -0.11798 0.15959 0.08960
O14 0.06293 0.02005 0.00025
O15 -0.23724 -0.03662 0.03061
O16 0.02283 -0.01613 0.00687
O17 -0.06798 0.02594 0.03572
O18 -0.09626 0.04139 -0.05820
O19 -0.10909 -0.07244 -0.10210
O20 -0.10936 0.02631 0.00500
O21 0.03513 -0.00443 0.05784
O22 0.11603 0.10302 0.01477
O23 -0.00589 0.01116 -0.00104
O24 0.16034 -0.00488 0.03413
O25 0.08353 0.02114 0.07552
O26 0.03618 -0.03339 0.03562
O27 0.14724 0.07714 0.07509
O28 0.03628 -0.03821 -0.00864
O29 -0.06269 0.01145 -0.01702
O30 -0.14762 -0.03409 0.02457
O31 0.10721 -0.02356 -0.01266
O32 -0.10205 0.01284 0.05298
O33 0.10534 -0.00736 -0.03640
O34 -0.05876 0.02403 0.03669
O35 0.03000 -0.01223 -0.01782
O36 0.13891 0.02488 -0.01030
O37 -0.04719 0.01035 -0.03641
O38 0.04788 -0.04217 -0.00657
Zn1 -0.07682 0.11245 0.03695
Zn2 0.13632 0.02088 0.02207
Sb1 -0.20061 -0.03814 -0.02843
Sb2 0.29993 -0.02862 -0.04963
Sb3 0.20460 -0.05212 -0.18946
Sb4 -0.10238 0.10349 0.11444
Sb5 0.10481 0.06737 -0.14086
Sb6 0.09637 -0.02626 -0.17832
Sb7 0.04294 -0.07612 -0.14633
Sb8 -0.31363 -0.03212 -0.01480
Sb9 0.10999 0.02396 0.11269
Sb10 -0.09436 -0.17529 0.11394
Sb11 -0.10203 0.07295 0.11330
Sb12 0.31238 0.07821 0.01245
Sb13 -0.30431 -0.02987 0.01307
Sb14 0.21945 -0.12883 -0.09542
Sb15 0.08086 -0.00655 -0.20179
Sb16 -0.12859 0.10972 0.15767
Sb17 -0.30329 -0.02861 -0.09319
Sb18 -0.20319 -0.04156 0.13613
Sb19 0.13382 -0.02371 -0.18928
Sb20 0.10237 -0.10297 -0.14146
Sb21 -0.33559 -0.06152 -0.01980
Sb22 0.22814 0.07331 -0.10483
Sb23 -0.07421 -0.03816 0.17646
Sb24 -0.22732 0.05456 0.08473

strain xx -1%
stress -2.4413 -0.5593 -0.8966 -0.0491 0.0293 -0.0798
ε∞ 4.764722 4.715137 4.599016 -0.168213 0.090809 0.063927
O1 -0.07097 0.03168 0.04509
O2 0.00751 0.06026 -0.04972
O3 -0.07765 0.05493 0.03474
O4 0.00922 -0.00436 -0.01057
O5 -0.12509 -0.02288 -0.09471
O6 0.09240 0.00221 0.02662
O7 0.00470 0.00179 -0.01332
O8 -0.18960 -0.01275 -0.08077
O9 -0.05828 -0.03970 -0.03721
O10 -0.01023 0.00489 -0.01419
O11 -0.10384 0.00047 -0.04193
O12 0.03275 0.00626 -0.01961
O13 0.13111 -0.17492 -0.10851
O14 -0.06264 -0.02372 0.00047
O15 0.25337 0.03832 -0.03738
O16 -0.02562 0.01749 -0.00862
O17 0.07567 -0.02655 -0.02924
O18 0.09749 -0.04587 0.05815
O19 0.12180 0.08082 0.11084
O20 0.10797 -0.02773 -0.01092
O21 -0.03849 0.00390 -0.05931
O22 -0.12717 -0.11478 -0.02270
O23 0.00540 -0.01089 -0.00138
O24 -0.19472 0.00719 -0.03154
O25 -0.08244 -0.01654 -0.07690
O26 -0.03846 0.03516 -0.03515
O27 -0.17479 -0.08729 -0.08415
O28 -0.03514 0.04448 0.00833
O29 0.05951 -0.01615 0.01942
O30 0.15456 0.03693 -0.03053
O31 -0.10321 0.02628 0.02469
O32 0.10872 -0.01703 -0.05998
O33 -0.11067 0.00976 0.04258
O34 0.06350 -0.02750 -0.03826
O35 -0.03041 0.01379 0.01830
O36 -0.14372 -0.02694 0.01417
O37 0.04761 -0.01142 0.04064
O38 -0.03832 0.04462 0.01207
Zn1 0.09133 -0.12569 -0.04005
Zn2 -0.15674 -0.02104 -0.02309
Sb1 0.22107 0.04348 0.03465
Sb2 -0.31320 0.02290 0.04359
Sb3 -0.22335 0.06060 0.20885
Sb4 0.10923 -0.10813 -0.11747
Sb5 -0.11226 -0.07200 0.15067
Sb6 -0.09709 0.02920 0.18991
Sb7 -0.04950 0.08114 0.15149
Sb8 0.35311 0.03298 0.01872
Sb9 -0.12554 -0.02206 -0.11768
Sb10 0.09993 0.18340 -0.11357
Sb11 0.10622 -0.07443 -0.11692
Sb12 -0.33083 -0.08596 -0.01394
Sb13 0.33734 0.02543 -0.01994
Sb14 -0.22530 0.13379 0.09806
Sb15 -0.09101 0.00758 0.21128
Sb16 0.14267 -0.11583 -0.16378
Sb17 0.32178 0.03564 0.10617
Sb18 0.22349 0.04298 -0.14275
Sb19 -0.13990 0.02516 0.19938
Sb20 -0.11409 0.11116 0.14459
Sb21 0.37401 0.06801 0.02446
Sb22 -0.25310 -0.07680 0.10443
Sb23 0.08280 0.04059 -0.18748
Sb24 0.23710 -0.05629 -0.08904

strain yy +1%
stress 0.5100 2.3432 0.6296 -0.0359 0.1387 0.0039
ε∞ 4.773683 4.721837 4.596123 -0.168365 0.099701 0.068199
O1 0.01115 -0.01512 0.03296
O2 0.00070 -0.02533 -0.00053
O3 -0.02743 -0.05258 -0.02303
O4 -0.01572 0.09429 0.03504
O5 0.00032 0.01717 0.00123
O6 0.00397 0.19395 -0.02948
O7 -0.00228 0.10303 0.06804
O8 0.00085 0.01529 0.01526
O9 0.05364 0.03034 0.00972
O10 -0.02188 0.01416 -0.07793
O11 0.06784 0.15985 0.02835
O12 -0.03571 -0.11316 0.04837
O13 0.01059 0.08735 0.02933
O14 -0.02916 0.13811 0.02911
O15 -0.00039 -0.01492 -0.00866
O16 0.04035 -0.16847 -0.01267
O17 0.02464 0.01284 0.01611
O18 -0.04631 -0.10982 -0.05433
O19 -0.06276 -0.05715 -0.03134
O20 -0.02110 0.00943 0.01177
O21 -0.06308 -0.19623 0.06133
O22 0.05097 0.05456 0.01445
O23 -0.02799 0.10505 0.17053
O24 -0.00053 0.01609 0.01250
O25 0.03311 0.07077 0.03562
O26 0.03657 0.10905 0.03176
O27 0.01082 0.07504 0.04685
O28 0.00615 -0.15306 -0.02518
O29 -0.01787 0.02899 -0.00521
O30 -0.00203 -0.05647 0.01456
O31 0.01904 -0.01374 0.01199
O32 -0.00462 0.01720 0.00427
O33 0.01580 0.01804 0.02829
O34 -0.08523 0.18111 0.06648
O35 0.09774 -0.15946 -0.14219
O36 -0.01613 0.05230 -0.01015
O37 0.00475 -0.00656 -0.06295
O38 0.00381 -0.04171 0.01178
Zn1 0.03769 -0.06586 -0.01135
Zn2 -0.04543 -0.06583 0.05892
Sb1 0.00740 -0.33469 -0.00233
Sb2 0.17758 -0.17331 0.10694
Sb3 -0.00479 0.11682 -0.18952
Sb4 0.00931 0.35430 -0.02728
Sb5 -0.05847 0.38218 0.07908
Sb6 -0.03280 -0.29157 -0.03559
Sb7 -0.04670 -0.30373 -0.02492
Sb8 -0.00421 0.13549 -0.17501
Sb9 -0.01139 0.34993 0.02392
Sb10 0.05890 -0.16574 0.14612
Sb11 -0.06498 0.28722 -0.03029
Sb12 0.17744 -0.25075 0.00541
Sb13 -0.04551 -0.35114 -0.02727
Sb14 0.06103 -0.30507 0.06989
Sb15 -0.08796 0.13077 -0.18744
Sb16 0.11771 0.30193 0.01913
Sb17 -0.12366 0.23286 -0.03553
Sb18 0.02283 -0.37709 -0.06718
Sb19 -0.03664 0.06943 -0.12357
Sb20 -0.09407 -0.31176 -0.04960
Sb21 0.01744 -0.18124 -0.11187
Sb22 -0.03450 0.27655 0.04503
Sb23 0.04306 -0.12824 0.15155
Sb24 -0.05190 0.24833 0.04069

strain yy -1%
stress -0.5634 -2.5573 -0.6780 0.0331 -0.1532 -0.0067
ε∞ 4.782629 4.694602 4.599818 -0.170976 0.088128 0.061179
O1 -0.01107 0.01591 -0.03095
O2 -0.00080 0.02626 -0.00385
O3 0.02796 0.05577 0.02361
O4 0.02293 -0.10935 -0.04370
O5 -0.00471 -0.01736 -0.00323
O6 -0.01288 -0.21880 0.03063
O7 0.00463 -0.12580 -0.07868
O8 -0.00379 -0.01558 -0.01736
O9 -0.06398 -0.04039 -0.01818
O10 0.02722 -0.01073 0.09226
O11 -0.07592 -0.19094 -0.03282
O12 0.04210 0.12907 -0.05104
O13 -0.01542 -0.08952 -0.03613
O14 0.03571 -0.16255 -0.03511
O15 0.00138 0.01337 0.01041
O16 -0.04897 0.19098 0.01661
O17 -0.02038 -0.00865 -0.01171
O18 0.05203 0.13377 0.05902
O19 0.06380 0.05753 0.03383
O20 0.02048 -0.00962 -0.01089
O21 0.07410 0.21709 -0.06214
O22 -0.05041 -0.05656 -0.01587
O23 0.03090 -0.12045 -0.19353
O24 -0.00290 -0.01556 -0.01191
O25 -0.04038 -0.08074 -0.04083
O26 -0.04408 -0.13172 -0.03714
O27 -0.01158 -0.07783 -0.04952
O28 -0.00652 0.15856 0.02594
O29 0.02240 -0.01937 0.01099
O30 0.00541 0.05627 -0.01346
O31 -0.01611 0.01402 -0.00730
O32 0.00407 -0.01693 -0.00085
O33 -0.01629 -0.02065 -0.03053
O34 0.09829 -0.20447 -0.07404
O35 -0.11150 0.17713 0.16129
O36 0.01466 -0.05199 0.00850
O37 -0.00459 0.00928 0.07906
O38 -0.00552 0.04113 -0.00815
Zn1 -0.03896 0.07894 0.01235
Zn2 0.04946 0.07832 -0.07023
Sb1 -0.01333 0.37378 0.00963
Sb2 -0.18608 0.18696 -0.11767
Sb3 0.00994 -0.12617 0.20541
Sb4 -0.01493 -0.37743 0.02872
Sb5 0.07008 -0.41453 -0.08968
Sb6 0.03958 0.32473 0.03880
Sb7 0.04980 0.33111 0.02309
Sb8 0.00751 -0.15034 0.19310
Sb9 0.00781 -0.38630 -0.02658
Sb10 -0.06438 0.17325 -0.14573
Sb11 0.06184 -0.31131 0.02988
Sb12 -0.19004 0.27834 -0.00434
Sb13 0.04718 0.38625 0.02621
Sb14 -0.05488 0.32922 -0.07164
Sb15 0.09676 -0.14276 0.19435
Sb16 -0.13099 -0.32498 -0.02319
Sb17 0.13049 -0.25721 0.03894
Sb18 -0.02195 0.41208 0.07435
Sb19 0.03862 -0.08004 0.13087
Sb20 0.10762 0.34182 0.04939
Sb21 -0.01858 0.20067 0.12335
Sb22 0.03271 -0.29825 -0.05617
Sb23 -0.04920 0.14205 -0.15903
Sb24 0.05366 -0.26881 -0.04737

strain zz +1%
stress 0.8257 0.6282 1.9952 -0.0961 -0.0698 -0.0573
ε∞ 4.776916 4.698165 4.603305 -0.170395 0.095122 0.063847
O1 0.02472 0.00134 -0.05150
O2 -0.07974 -0.00029 0.05934
O3 0.06792 -0.03912 0.16454
O4 0.00920 -0.08805 0.17301
O5 -0.09331 0.01875 0.19340
O6 -0.04651 -0.00646 -0.02742
O7 0.01340 -0.05392 0.07330
O8 -0.04587 -0.02138 0.15578
O9 0.07205 -0.02787 0.03374
O10 -0.02091 0.01331 -0.05237
O11 0.06730 -0.02430 0.05658
O12 0.01429 0.04396 0.08333
O13 -0.03476 0.04886 0.04530
O14 0.05686 -0.03148 -0.06202
O15 -0.07696 -0.00852 -0.15664
O16 -0.00351 0.02990 -0.13165
O17 -0.01024 0.01246 0.23138
O18 -0.01102 0.03208 -0.03629
O19 0.06481 0.03634 -0.18565
O20 0.00350 -0.01137 0.12216
O21 0.03768 0.02256 0.07438
O22 0.03123 0.01897 -0.01027
O23 0.00448 -0.04123 0.11543
O24 -0.05524 0.03578 0.17762
O25 0.03594 -0.03302 0.06369
O26 0.00239 -0.01955 0.02525
O27 -0.06827 0.05272 0.11301
O28 0.07270 -0.03803 0.03053
O29 -0.05017 0.02658 -0.04643
O30 0.00582 -0.07963 0.12772
O31 -0.00731 0.00646 -0.12185
O32 -0.04536 0.02998 0.05148
O33 0.04070 0.01607 0.05871
O34 -0.03103 -0.01826 0.16093
O35 0.01046 -0.02576 -0.05561
O36 0.03146 0.06269 0.04866
O37 -0.01797 0.00025 -0.06651
O38 0.09265 0.00201 -0.11588
Zn1 0.07680 -0.02012 -0.06545
Zn2 0.00659 0.05035 -0.01015
Sb1 -0.04082 -0.01365 -0.22261
Sb2 0.18413 -0.08263 -0.11640
Sb3 -0.00793 -0.00140 -0.23772
Sb4 -0.09811 0.07352 0.24708
Sb5 0.00642 0.11871 -0.36880
Sb6 0.07228 -0.04795 -0.20298
Sb7 0.07485 -0.04404 -0.25800
Sb8 -0.05813 -0.01983 -0.25766
Sb9 0.02132 -0.00850 0.31757
Sb10 -0.03309 -0.01382 0.26209
Sb11 -0.17775 0.04246 0.25783
Sb12 0.06806 -0.13283 0.16773
Sb13 -0.09703 -0.04928 -0.18835
Sb14 0.19918 -0.06765 -0.12602
Sb15 0.05280 0.02167 -0.26266
Sb16 -0.09541 0.04820 0.22760
Sb17 -0.12657 0.12477 -0.05889
Sb18 -0.13268 -0.07782 0.13141
Sb19 0.06478 0.03595 -0.24182
Sb20 0.10361 -0.04252 -0.25065
Sb21 -0.00837 0.03404 -0.31575
Sb22 0.11994 0.13210 -0.10374
Sb23 -0.06854 -0.04889 0.22305
Sb24 -0.16771 0.04631 0.13419

strain zz -1%
stress -0.8997 -0.6793 -2.1502 0.1102 0.0744 0.0641
ε∞ 4.779122 4.717476 4.593113 -0.168858 0.092491 0.065587
O1 -0.03405 0.00085 0.05708
O2 0.08915 0.00230 -0.06677
O3 -0.07864 0.04468 -0.18672
O4 -0.00654 0.09897 -0.19252
O5 0.10101 -0.02184 -0.20870
O6 0.04772 0.00579 0.03060
O7 -0.01429 0.05814 -0.07618
O8 0.05121 0.02279 -0.16501
O9 -0.07581 0.03080 -0.04016
O10 0.01861 -0.01537 0.05444
O11 -0.06928 0.02366 -0.05870
O12 -0.01938 -0.04839 -0.09050
O13 0.03425 -0.05098 -0.05061
O14 -0.06444 0.03649 0.07191
O15 0.08638 0.00643 0.18394
O16 0.00472 -0.03693 0.13823
O17 0.00626 -0.01710 -0.25344
O18 0.00998 -0.03461 0.03310
O19 -0.07418 -0.04113 0.19675
O20 0.00251 0.01140 -0.12209
O21 -0.04144 -0.02482 -0.07646
O22 -0.02616 -0.02272 0.01483
O23 -0.00515 0.04506 -0.11944
O24 0.06180 -0.03944 -0.19110
O25 -0.03707 0.04166 -0.06452
O26 -0.00538 0.02109 -0.02282
O27 0.07220 -0.05684 -0.11509
O28 -0.07231 0.04245 -0.02812
O29 0.05027 -0.03230 0.04974
O30 0.00132 0.08292 -0.13013
O31 0.00409 -0.00537 0.12738
O32 0.05132 -0.03054 -0.04926
O33 -0.04643 -0.02245 -0.06635
O34 0.03721 0.02187 -0.17509
O35 -0.01169 0.02783 0.05587
O36 -0.04207 -0.06453 -0.06837
O37 0.01954 -0.00123 0.06687
O38 -0.10557 -0.00146 0.12381
Zn1 -0.08176 0.01940 0.07919
Zn2 -0.00396 -0.05557 0.01296
Sb1 0.04234 0.01738 0.25450
Sb2 -0.19753 0.08662 0.12481
Sb3 0.01447 0.00389 0.24997
Sb4 0.10594 -0.07498 -0.26499
Sb5 0.00473 -0.12598 0.39636
Sb6 -0.07601 0.05023 0.21457
Sb7 -0.08510 0.04359 0.27448
Sb8 0.06318 0.02342 0.27191
Sb9 -0.02770 0.00998 -0.34818
Sb10 0.03917 0.00848 -0.27363
Sb11 0.18662 -0.04085 -0.27563
Sb12 -0.06952 0.14727 -0.18082
Sb13 0.10611 0.05219 0.21114
Sb14 -0.21284 0.07361 0.13747
Sb15 -0.05236 -0.01896 0.26802
Sb16 0.09748 -0.04673 -0.24944
Sb17 0.12783 -0.13611 0.06596
Sb18 0.13818 0.08540 -0.14640
Sb19 -0.06484 -0.03819 0.24896
Sb20 -0.10440 0.04383 0.26782
Sb21 0.01005 -0.04513 0.33889
Sb22 -0.12837 -0.14326 0.11181
Sb23 0.06965 0.04819 -0.22980
Sb24 0.17895 -0.04479 -0.14623

strain yz +2%
stress 0.0699 -0.1153 -0.2435 1.2116 -0.0813 0.2219
ε∞ 4.774749 4.713093 4.594223 -0.153867 0.092794 0.061363
O1 -0.02324 0.00184 -0.02665
O2 0.03435 -0.02795 -0.00414
O3 -0.08188 -0.04283 -0.09489
O4 -0.00563 0.13719 -0.15477
O5 0.01324 0.04333 0.01760
O6 -0.05355 -0.05269 0.01590
O7 -0.03550 0.15368 -0.09269
O8 -0.01451 0.04694 -0.05048
O9 0.00411 0.10481 -0.03138
O10 -0.00089 -0.19408 0.01441
O11 -0.01439 0.05623 0.00446
O12 0.00878 0.09903 0.03894
O13 0.00006 0.08342 0.06558
O14 -0.01494 0.04591 -0.06560
O15 0.01914 -0.03720 0.01770
O16 0.04460 -0.11144 0.00990
O17 -0.03642 0.02517 0.01846
O18 0.08765 -0.11992 0.02806
O19 -0.10762 -0.12268 0.07900
O20 -0.01731 -0.01487 -0.00907
O21 0.04209 0.09092 0.03691
O22 0.04569 0.00409 0.08112
O23 -0.00624 0.34893 -0.03907
O24 0.01932 0.03795 0.05380
O25 -0.02369 0.13887 -0.06247
O26 -0.05969 0.10321 -0.02832
O27 -0.09525 0.10420 0.09846
O28 -0.07062 0.02783 -0.08174
O29 0.04067 -0.09695 0.05492
O30 -0.01316 0.02687 -0.10286
O31 0.01608 -0.00410 0.00831
O32 0.01954 0.02532 0.03460
O33 0.01774 0.04253 0.05190
O34 -0.03218 0.14949 0.05749
O35 0.00889 -0.32853 -0.05800
O36 0.00814 -0.03805 0.08674
O37 0.09697 -0.17269 -0.03962
O38 -0.01518 -0.00667 0.01286
Zn1 0.05004 0.02986 0.01424
Zn2 0.01467 0.15210 0.04967
Sb1 -0.01717 -0.00731 0.00131
Sb2 0.05888 0.12487 -0.12476
Sb3 0.01229 -0.32897 0.01993
Sb4 0.07815 -0.00797 0.08168
Sb5 -0.06861 0.12849 0.22425
Sb6 -0.01813 -0.05126 -0.04325
Sb7 0.01362 -0.01006 -0.02687
Sb8 0.00729 -0.41120 -0.06092
Sb9 0.02873 0.07420 -0.00396
Sb10 -0.15251 0.19049 0.01223
Sb11 0.07394 0.04083 0.02144
Sb12 0.00608 0.12672 -0.20825
Sb13 -0.05296 -0.03176 -0.06914
Sb14 -0.05487 -0.00894 -0.11874
Sb15 0.07179 -0.29990 -0.00072
Sb16 0.07168 0.08718 0.06620
Sb17 -0.00507 -0.11259 0.12992
Sb18 0.04166 -0.04078 -0.20589
Sb19 0.13148 -0.22706 0.00757
Sb20 -0.02859 -0.05952 -0.07013
Sb21 -0.02811 -0.28964 0.11814
Sb22 -0.06558 0.07900 0.20915
Sb23 -0.11898 0.19516 0.03127
Sb24 0.14508 0.13096 0.00033

strain yz -2%
stress -0.1213 0.0238 0.1687 -1.1954 0.0677 -0.2126
ε∞ 4.782672 4.704856 4.603511 -0.184468 0.094829 0.067958
O1 0.02156 0.00178 0.02886
O2 -0.03421 0.02587 -0.00179
O3 0.08656 0.04428 0.09530
O4 0.01231 -0.13248 0.12933
O5 -0.01764 -0.04491 -0.02263
O6 0.05772 0.04900 -0.00853
O7 0.02987 -0.13158 0.07692
O8 0.00888 -0.04634 0.04764
O9 -0.01073 -0.10005 0.02292
O10 0.00964 0.19192 0.00216
O11 0.00885 -0.05815 -0.01110
O12 -0.01672 -0.10247 -0.05104
O13 -0.00188 -0.08525 -0.07462
O14 0.01384 -0.04937 0.06453
O15 -0.01585 0.03275 -0.01640
O16 -0.04960 0.11564 0.00494
O17 0.03732 -0.02192 -0.01500
O18 -0.08100 0.10954 -0.02890
O19 0.10564 0.12062 -0.07226
O20 0.01668 0.01136 0.01093
O21 -0.04949 -0.09363 -0.04553
O22 -0.04435 -0.00572 -0.07807
O23 0.00917 -0.33736 0.01432
O24 -0.02222 -0.03594 -0.05795
O25 0.01605 -0.12489 0.05461
O26 0.05105 -0.08984 0.02544
O27 0.09864 -0.10826 -0.10547
O28 0.06910 -0.02157 0.07934
O29 -0.03706 0.08939 -0.04957
O30 0.01782 -0.03056 0.09991
O31 -0.01371 0.00825 -0.00510
O32 -0.01927 -0.02013 -0.02549
O33 -0.02195 -0.05523 -0.07031
O34 0.04139 -0.15032 -0.07335
O35 -0.01730 0.33463 0.06746
O36 -0.01241 0.04234 -0.08367
O37 -0.09487 0.17902 0.05266
O38 0.01483 0.00763 -0.01330
Zn1 -0.05379 -0.02885 -0.01473
Zn2 -0.00935 -0.15672 -0.06098
Sb1 0.01535 0.01294 0.00670
Sb2 -0.07284 -0.11293 0.11410
Sb3 0.00190 0.31237 0.01049
Sb4 -0.07151 0.00171 -0.07591
Sb5 0.07572 -0.14049 -0.22704
Sb6 0.02177 0.05715 0.04735
Sb7 -0.01864 0.01549 0.02308
Sb8 -0.00281 0.40102 0.10781
Sb9 -0.03124 -0.07520 0.00579
Sb10 0.14663 -0.18647 -0.01729
Sb11 -0.07175 -0.05010 -0.02210
Sb12 -0.00893 -0.10818 0.19485
Sb13 0.05815 0.02950 0.07228
Sb14 0.04883 0.02023 0.11132
Sb15 -0.05647 0.29004 0.01426
Sb16 -0.07109 -0.08621 -0.06832
Sb17 0.00366 0.09309 -0.10981
Sb18 -0.03924 0.05572 0.20294
Sb19 -0.12494 0.21263 0.01159
Sb20 0.03082 0.06327 0.06666
Sb21 0.02516 0.29090 -0.09152
Sb22 0.06296 -0.09877 -0.21112
Sb23 0.11435 -0.18506 -0.04848
Sb24 -0.13939 -0.14509 -0.00904

strain xz +2%
stress -0.1322 0.2647 -0.2114 -0.0765 1.5419 0.0597
ε∞ 4.780340 4.716454 4.592554 -0.169623 0.108877 0.063376
O1 0.00465 0.00429 0.18152
O2 0.12691 0.00523 -0.17711
O3 0.03268 -0.05590 0.11778
O4 0.00172 0.01697 -0.02589
O5 0.13459 -0.01905 -0.22284
O6 -0.07174 -0.03450 -0.08023
O7 0.00531 -0.02372 0.02014
O8 0.20819 0.02109 -0.14666
O9 0.11324 0.00756 0.07075
O10 -0.02654 -0.00496 -0.03732
O11 0.14838 -0.07758 0.10254
O12 0.04781 0.06159 0.06695
O13 0.23772 -0.02304 -0.10293
O14 -0.05327 -0.04930 0.13619
O15 0.00362 0.03674 -0.19383
O16 -0.00762 0.01514 0.03756
O17 0.04531 -0.00611 0.02321
O18 -0.11258 0.06104 -0.04980
O19 -0.25984 -0.11630 0.15759
O20 0.16091 -0.01501 -0.13080
O21 0.11847 0.06695 0.07854
O22 0.03298 0.06042 0.02712
O23 0.04940 -0.02014 -0.02352
O24 0.08359 -0.01200 -0.15239
O25 0.11221 -0.00172 0.09314
O26 0.03781 -0.01974 0.04247
O27 0.23751 -0.07579 -0.11787
O28 0.03299 -0.05815 0.04866
O29 -0.08025 0.03120 -0.07186
O30 0.15581 0.00816 -0.12016
O31 -0.13488 -0.00673 0.11222
O32 0.20066 -0.00182 -0.14562
O33 -0.12774 0.01661 0.10343
O34 0.02973 0.02536 -0.11799
O35 -0.02942 0.01678 0.03610
O36 -0.04816 -0.00032 0.16421
O37 -0.10056 0.04610 -0.02280
O38 -0.14872 -0.05097 0.27640
Zn1 0.04740 0.08756 0.14323
Zn2 0.00391 0.03657 -0.05068
Sb1 0.07493 -0.00042 -0.11754
Sb2 -0.05768 -0.00759 0.44021
Sb3 -0.40947 -0.00422 -0.04869
Sb4 0.06302 0.15152 -0.21630
Sb5 -0.25615 -0.08475 0.02049
Sb6 -0.32882 -0.08601 0.12896
Sb7 -0.20193 -0.07787 0.13354
Sb8 -0.03007 0.01792 -0.03159
Sb9 0.06579 0.01306 -0.02122
Sb10 0.25940 -0.12134 0.00268
Sb11 0.13197 0.15669 -0.28895
Sb12 0.04509 0.01990 0.05746
Sb13 0.01609 -0.06330 -0.19818
Sb14 -0.14623 -0.11329 0.43288
Sb15 -0.41191 0.00859 0.05043
Sb16 0.11970 0.03653 -0.04584
Sb17 -0.10540 -0.07709 -0.13768
Sb18 0.10000 0.02615 -0.10899
Sb19 -0.33837 0.13886 0.01914
Sb20 -0.17894 -0.03054 0.04520
Sb21 -0.08116 -0.01443 0.00606
Sb22 -0.03683 -0.03817 0.13952
Sb23 0.34531 -0.06664 -0.04671
Sb24 0.14946 0.26390 -0.26427

strain xz -2%
stress -0.0114 -0.3187 0.0782 0.0725 -1.5178 -0.0601
ε∞ 4.777596 4.700101 4.604486 -0.169534 0.078868 0.065970
O1 -0.02586 -0.00096 -0.16775
O2 -0.10435 -0.00196 0.15734
O3 -0.03889 0.06521 -0.12399
O4 0.00224 -0.01638 0.02244
O5 -0.12141 0.01512 0.19095
O6 0.08016 0.03698 0.08549
O7 -0.00455 0.02399 -0.02249
O8 -0.19258 -0.01876 0.12150
O9 -0.12306 -0.00253 -0.07550
O10 0.01668 0.00361 0.03248
O11 -0.15895 0.07978 -0.10612
O12 -0.05085 -0.07067 -0.08110
O13 -0.22119 0.01652 0.09215
O14 0.04752 0.05255 -0.12849
O15 0.01927 -0.03471 0.19265
O16 0.00824 -0.01615 -0.04067
O17 -0.03505 0.00277 -0.03173
O18 0.11667 -0.06799 0.04975
O19 0.24553 0.10877 -0.13343
O20 -0.14744 0.01528 0.11625
O21 -0.12432 -0.07312 -0.08880
O22 -0.04153 -0.06876 -0.02628
O23 -0.04764 0.02119 0.01845
O24 -0.07646 0.00710 0.12836
O25 -0.11601 0.01094 -0.09544
O26 -0.03956 0.02577 -0.04238
O27 -0.22291 0.06195 0.10215
O28 -0.03850 0.06930 -0.04418
O29 0.08408 -0.04362 0.07328
O30 -0.13257 -0.00084 0.10910
O31 0.12823 0.00990 -0.09268
O32 -0.17903 -0.00321 0.12758
O33 0.11045 -0.00852 -0.08543
O34 -0.02807 -0.02864 0.11428
O35 0.02807 -0.01537 -0.03690
O36 0.02917 -0.00398 -0.15704
O37 0.10410 -0.04913 0.02829
O38 0.12495 0.05013 -0.24860
Zn1 -0.05230 -0.09555 -0.14058
Zn2 -0.00648 -0.03713 0.05117
Sb1 -0.07460 0.00310 0.13843
Sb2 0.02462 0.01400 -0.42671
Sb3 0.40400 0.02106 0.07278
Sb4 -0.03900 -0.16294 0.19073
Sb5 0.24642 0.07785 0.01247
Sb6 0.32218 0.09257 -0.08984
Sb7 0.17901 0.07942 -0.10358
Sb8 0.03952 -0.02152 0.03698
Sb9 -0.06531 -0.01183 0.00465
Sb10 -0.26588 0.12050 -0.01296
Sb11 -0.10356 -0.16361 0.25444
Sb12 -0.05024 -0.01750 -0.05739
Sb13 -0.01136 0.06361 0.21067
Sb14 0.11405 0.12838 -0.41135
Sb15 0.39674 0.00168 -0.01956
Sb16 -0.09909 -0.04082 0.01206
Sb17 0.11721 0.07987 0.14019
Sb18 -0.07200 -0.01634 0.08039
Sb19 0.32929 -0.13004 0.00926
Sb20 0.16221 0.03496 -0.01549
Sb21 0.08892 0.01440 -0.00076
Sb22 -0.00018 0.02307 -0.12537
Sb23 -0.33711 0.05804 0.01598
Sb24 -0.12163 -0.26680 0.23999

strain xy +2%
stress 0.1147 -0.0338 -0.1408 0.2180 0.0522 1.0129
ε∞ 4.773927 4.715785 4.595937 -0.172213 0.090158 0.082511
O1 -0.04974 -0.00343 -0.05070
O2 -0.10852 0.03310 0.05781
O3 -0.09188 -0.03669 -0.08245
O4 -0.00471 -0.02412 -0.00965
O5 -0.00384 0.00461 -0.01178
O6 -0.04702 0.05545 -0.05540
O7 0.00138 0.01670 -0.04174
O8 0.00085 0.00571 0.01057
O9 -0.02429 0.17081 -0.03211
O10 -0.02127 -0.09595 -0.03133
O11 0.03029 0.13825 0.00572
O12 -0.06731 -0.08937 0.00776
O13 0.27442 0.06753 -0.03414
O14 0.04400 -0.03803 -0.03307
O15 -0.09641 -0.03735 0.01882
O16 -0.02730 0.07935 0.03394
O17 0.02972 -0.01795 -0.00923
O18 0.10493 -0.13554 0.07516
O19 -0.12592 -0.10387 -0.10394
O20 0.03908 -0.01596 0.03758
O21 -0.04435 -0.11684 0.07609
O22 0.17388 0.08591 0.05491
O23 0.00332 -0.05997 -0.00341
O24 -0.00180 0.00414 -0.03241
O25 0.02309 0.15828 -0.03356
O26 -0.05888 0.11361 -0.05989
O27 0.19220 0.00869 -0.07161
O28 -0.13967 0.06936 -0.12002
O29 0.04991 -0.13103 0.07745
O30 -0.04981 0.00245 0.05354
O31 -0.04115 0.01968 -0.03854
O32 0.04453 -0.00220 -0.03872
O33 -0.01051 0.04079 0.04630
O34 0.06807 -0.18508 -0.04578
O35 -0.00369 0.22596 0.01217
O36 0.05098 -0.00572 -0.02525
O37 0.02992 -0.03201 0.07397
O38 -0.05257 0.01180 -0.03338
Zn1 0.21215 0.04329 0.09161
Zn2 -0.00330 -0.08811 0.07746
Sb1 -0.05658 0.00977 0.02236
Sb2 0.03891 0.28728 0.07497
Sb3 -0.07861 -0.04840 0.00132
Sb4 0.18493 0.00940 0.04731
Sb5 0.14421 -0.12715 -0.08668
Sb6 0.01461 0.00801 -0.00227
Sb7 -0.09764 -0.09300 0.00846
Sb8 -0.02231 -0.04091 -0.00643
Sb9 0.02737 0.00822 0.04522
Sb10 -0.27725 0.02233 -0.07894
Sb11 0.11796 -0.01249 0.03564
Sb12 0.10945 0.38136 0.03119
Sb13 -0.04140 -0.05559 -0.02436
Sb14 -0.12127 0.02420 -0.03666
Sb15 -0.02228 -0.22180 -0.01276
Sb16 0.19188 0.19649 -0.01685
Sb17 -0.05360 -0.24889 -0.03654
Sb18 -0.03901 -0.00085 0.01329
Sb19 -0.10820 -0.02297 0.08255
Sb20 -0.18063 -0.17285 0.01929
Sb21 -0.10390 0.04489 0.00951
Sb22 0.09126 -0.03072 -0.03727
Sb23 -0.05798 0.04950 -0.04601
Sb24 0.04128 -0.10210 0.18099

strain xy -2%
stress -0.1891 -0.0550 0.1015 -0.2163 -0.0675 -1.0182
ε∞ 4.783836 4.701517 4.601200 -0.166629 0.097725 0.047501
O1 0.05270 0.00006 0.05277
O2 0.09507 -0.02631 -0.06149
O3 0.09735 0.04208 0.08805
O4 0.01036 0.02052 0.00220
O5 0.00059 -0.00151 0.00923
O6 0.05146 -0.06827 0.06304
O7 -0.00153 -0.01466 0.04046
O8 -0.00355 -0.00679 -0.01013
O9 0.01317 -0.17337 0.02466
O10 0.02377 0.09317 0.03775
O11 -0.03936 -0.14101 -0.01053
O12 0.07369 0.10027 -0.01357
O13 -0.28831 -0.08810 0.02483
O14 -0.04177 0.03449 0.03228
O15 0.09622 0.03613 -0.01907
O16 0.02299 -0.06885 -0.03010
O17 -0.01860 0.01856 0.01051
O18 -0.09337 0.11293 -0.07025
O19 0.14523 0.11388 0.11144
O20 -0.04140 0.02051 -0.03677
O21 0.04773 0.13770 -0.08384
O22 -0.18867 -0.09099 -0.05954
O23 -0.00119 0.05842 0.00063
O24 0.00014 -0.00006 0.03001
O25 -0.02827 -0.15811 0.02871
O26 0.05258 -0.09942 0.05408
O27 -0.19341 -0.01089 0.06788
O28 0.12668 -0.05829 0.11789
O29 -0.04268 0.12677 -0.07198
O30 0.05042 0.00046 -0.05753
O31 0.04561 -0.02375 0.04232
O32 -0.05063 -0.00947 0.04185
O33 0.00780 -0.03554 -0.04526
O34 -0.05845 0.16810 0.03792
O35 0.00356 -0.22296 -0.00693
O36 -0.04879 0.00390 0.02947
O37 -0.02824 0.02323 -0.06575
O38 0.05360 -0.01494 0.03338
Zn1 -0.20450 -0.04790 -0.09623
Zn2 0.00220 0.08980 -0.07995
Sb1 0.05329 -0.00692 -0.01456
Sb2 -0.05612 -0.28534 -0.09223
Sb3 0.07727 0.05520 0.01212
Sb4 -0.18194 -0.03851 -0.03860
Sb5 -0.14214 0.12322 0.08607
Sb6 -0.01232 0.00461 0.00357
Sb7 0.08855 0.11344 -0.01371
Sb8 0.02408 0.04441 0.01026
Sb9 -0.03064 -0.00776 -0.04475
Sb10 0.28421 0.00731 0.07091
Sb11 -0.11237 -0.00703 -0.03186
Sb12 -0.13798 -0.37023 -0.02987
Sb13 0.04333 0.05286 0.03116
Sb14 0.11674 -0.00016 0.02686
Sb15 0.02592 0.21514 0.02743
Sb16 -0.19536 -0.22116 0.01663
Sb17 0.06352 0.23846 0.04381
Sb18 0.04732 -0.00126 -0.01966
Sb19 0.10539 0.01288 -0.06512
Sb20 0.18230 0.19625 -0.02188
Sb21 0.11309 -0.04114 -0.00596
Sb22 -0.10152 0.02432 0.03762
Sb23 0.06791 -0.03346 0.03080
Sb24 -0.02273 0.08510 -0.18140
```

For the strain xx, ε∞ xx has the slope (4.792292 − 4.764722)/0.02 = 1.3785. The slope of the inverse is −ε∞⁻¹ (slope) ε∞⁻¹. Here and for the indices, ε∞ is the unstrained one of the permittivity's run, from a mesh of 2×2×2, whose xx, yy, zz, yz, xz and xy are 4.8181, 4.7485, 4.6135, -0.1694, 0.1027, 0.0721. With the light's pairs xx, yy, zz, yz, xz and xy as rows and the strains as columns, and averaged over the symmetry, p with the atoms held is:

```
-0.059   0.021   0.005   0.008  -0.002   0.012
 0.033  -0.060   0.043  -0.012  -0.018  -0.014
 0.006   0.009  -0.023   0.008   0.016   0.006
 0.008  -0.007   0.004  -0.035   0.000   0.007
-0.012  -0.027  -0.005   0.003  -0.034   0.007
-0.004  -0.016   0.003   0.008   0.002  -0.038
```

The strain's forces shift the atoms by the inverse of the force constants times those forces, and the Raman tensors turn the shifts into a further change of ε∞, 4π/V times their product. That adds:

```
 0.295   0.168   0.219  -0.007  -0.022   0.012
 0.152   0.371   0.154   0.001   0.016  -0.002
 0.221   0.202   0.328  -0.004  -0.024  -0.003
 0.007   0.001   0.002   0.043  -0.001   0.012
-0.002   0.032   0.014  -0.005   0.082  -0.001
 0.013  -0.004  -0.003   0.012   0.015   0.033
```

So the whole tensor is:

```
 0.236   0.189   0.224   0.002  -0.024   0.024
 0.185   0.311   0.197  -0.011  -0.002  -0.016
 0.227   0.212   0.304   0.005  -0.008   0.004
 0.015  -0.006   0.007   0.008  -0.001   0.019
-0.015   0.005   0.008  -0.002   0.048   0.006
 0.009  -0.020  -0.001   0.020   0.017  -0.005
```

The strain xx was repeated from a mesh of 3×3×3, which returned these values of ε∞ for its two senses:

```
4.828875 4.738696 4.612473 -0.171005 0.104475 0.071927
4.802777 4.752827 4.614180 -0.168231 0.098522 0.070348
```

Its largest entry is p₂₂ = 0.311. The tests of the frequencies move the ions' part by up to 0.0017, and the Raman tensors' error by up to 0.0003. That repeat moves its column by up to 0.0032. In quadrature, and rounded up, that is ±0.004. The cutoff and the size of the strains weren't tested.

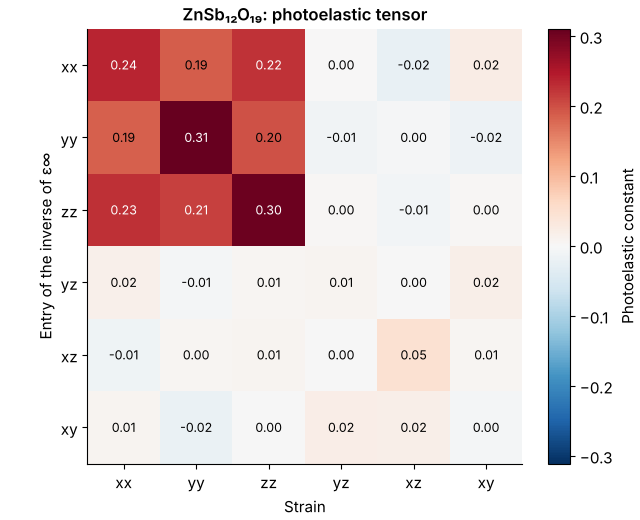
The photoelastic constants of polymorph S1 of ZnSb12O19, with the atoms free: the change of each entry of the inverse of ε∞ for each strain.

The same stresses and forces give the elastic constants in GPa, with the atoms free:

```
74.8  14.5  14.1   3.9   1.2   3.5
14.5  66.2  10.2  -6.8   2.6  -0.9
14.1  10.2  43.4  -4.4   3.3  -3.1
 3.9  -6.8  -4.4  20.9  -1.6   2.1
 1.2   2.6   3.3  -1.6  21.9   0.4
 3.5  -0.9  -3.1   2.1   0.4  18.9
```

Their inverse gives the strains for a pressure of 1 GPa as -0.7257, -1.1353, -1.9044, -0.5803, 0.4190, -0.1780%. Through p, ε∞ then changes by 0.19223, 0.19259 and 0.21092 along x, y and z, and over 2n that is 0.04379, 0.04419 and 0.04910 in the index for each GPa.

Sound bends light in proportion to n⁶p²/ρv³. The density ρ is 5665 kg/m³, and the speed v of a compression along each axis, taken as √(C/ρ) with that axis's own constant, is 3635, 3419 and 2767 m/s. With the light's polarisation as rows and the sound's direction as columns, the figures in 10⁻¹⁵ s³/kg are:

```
22.93  17.63  46.90
13.50  45.72  34.74
18.54  19.46  75.81
```

That leaves out the coupling to shear waves along an axis of low symmetry.

The error bars are numerical, and rounded up. They leave out the functional's own error, which is usually the larger, and all effects of temperature.

These are this log's own runs. The modes and the unstrained crystal's tensors are from those of the earlier logs, whose wall times name their builds.

```
Our DFT code, r²SCAN+rVV10, the stress and forces of a strained cell: 64 atoms (P1 at rest), 3×3×3 k-points, 500 eV, 47 s (median of 12 runs) on one NVIDIA H100 GPU
Our DFT code, r²SCAN, ε∞ of a strained cell: 64 atoms (P1 at rest), 2×2×2 k-points, 500 eV, 129 s (median of 12 runs) on one NVIDIA H100 GPU; the unmoved cell's ε∞ took 11 s, but in a newer build
Our DFT code, r²SCAN, ε∞ of a strained cell, from a finer mesh: 64 atoms (P1 at rest), 3×3×3 k-points, 500 eV, 4.5 min (median of 2 runs) on one NVIDIA H100 GPU
```
